# The orderings of Mg3Ga2B4O12 on framework F2

The nominal charges in Mg3Ga2B4O12 are Mg +2, Ga +3, B +3 and O -2. This lists ways in which its elements can be arranged on one framework, each relaxed, atoms and cell together. These energies come from a learned interatomic potential, not from DFT, and are for static structures at zero pressure.

Framework F2 was taken from state S3. In its cell of 63 atoms, Mg and Ga share sites, which gives 5005 arrangements. With the shared sites taken as alike it has space group P-3, and 18 symmetry operations map the cell on itself. Symmetry leaves 301 distinct ones, and all were relaxed.

The mean cell, in Å and degrees: a 8.120, b 8.121, c 10.898, α 68.2, β 111.8, γ 120.0
Its other atoms, in fractional coordinates:
B 0.373 0.293 0.124
B 0.958 0.376 0.874
B 0.790 0.211 0.370
B 0.875 0.125 0.627
B 0.706 0.959 0.124
B 0.291 0.043 0.874
B 0.122 0.877 0.370
B 0.208 0.792 0.628
B 0.040 0.627 0.123
B 0.624 0.709 0.874
B 0.457 0.545 0.370
B 0.542 0.458 0.628
O 0.854 0.468 0.872
O 0.657 0.625 0.380
O 0.179 0.188 0.126
O 0.320 0.992 0.618
O 0.867 0.182 0.873
O 0.710 0.322 0.379
O 0.465 0.487 0.126
O 0.621 0.347 0.618
O 0.152 0.481 0.872
O 0.011 0.678 0.379
O 0.477 0.200 0.126
O 0.675 0.046 0.617
O 0.186 0.134 0.872
O 0.989 0.290 0.379
O 0.512 0.855 0.126
O 0.654 0.659 0.618
O 0.198 0.849 0.872
O 0.043 0.988 0.380
O 0.798 0.153 0.126
O 0.954 0.013 0.618
O 0.485 0.146 0.874
O 0.346 0.345 0.380
O 0.811 0.868 0.126
O 0.008 0.713 0.619
O 0.520 0.800 0.873
O 0.322 0.957 0.379
O 0.846 0.522 0.125
O 0.986 0.325 0.618
O 0.532 0.514 0.872
O 0.377 0.656 0.380
O 0.132 0.821 0.125
O 0.287 0.680 0.618
O 0.818 0.813 0.872
O 0.678 0.010 0.380
O 0.145 0.535 0.125
O 0.342 0.380 0.619
The shared sites:
1 0.489 0.178 0.470
2 0.594 0.073 0.784
3 0.842 0.492 0.529
4 0.737 0.596 0.213
5 0.998 0.002 0.998
6 0.823 0.845 0.470
7 0.928 0.739 0.785
8 0.176 0.159 0.528
9 0.069 0.265 0.211
10 0.333 0.669 0.998
11 0.156 0.511 0.470
12 0.261 0.405 0.785
13 0.508 0.824 0.529
14 0.403 0.929 0.213
15 0.664 0.334 0.998

Each line gives the elements on the shared sites in that order, the space group before relaxing if it isn't P1, the number of arrangements that symmetry makes the same as this one, the relaxed volume in Å³/atom, and the energy in meV per atom above the lowest state of Mg3Ga2B4O12 that the search found. These are the 100 lowest of the 301, in no order.

Mg Mg Ga Ga Ga Mg Mg Mg Mg Ga Ga Mg Mg Ga Mg, ×18, 8.87, +40.3
Mg Mg Mg Ga Ga Ga Mg Mg Ga Ga Mg Ga Mg Mg Mg, ×18, 8.79, +22.4
Mg Ga Mg Ga Mg Mg Ga Ga Ga Mg Mg Mg Mg Ga Mg, ×18, 8.86, +26.4
Mg Mg Mg Ga Ga Mg Mg Mg Mg Ga Ga Ga Mg Mg Ga, ×18, 8.78, +13.9
Mg Mg Mg Ga Ga Ga Mg Mg Mg Ga Mg Mg Ga Ga Mg, ×18, 8.87, +41.1
Mg Mg Mg Mg Ga Ga Mg Mg Mg Ga Ga Ga Mg Ga Mg, ×18, 8.85, +38.3
Mg Mg Mg Ga Ga Ga Mg Mg Mg Mg Mg Ga Ga Mg Ga, ×18, 8.86, +38.6
Ga Mg Mg Ga Ga Ga Mg Mg Mg Ga Mg Ga Mg Mg Mg, ×18, 8.84, +37.9
Mg Mg Mg Ga Mg Ga Mg Mg Mg Ga Mg Ga Ga Mg Ga, ×18, 8.85, +38.5
Mg Mg Mg Ga Ga Mg Ga Mg Ga Mg Mg Ga Mg Ga Mg, ×18, 8.77, +9.3
Mg Ga Mg Mg Mg Mg Ga Ga Ga Mg Mg Ga Mg Ga Mg, R3, ×6, 8.86, +27.6
Mg Mg Mg Ga Ga Mg Mg Mg Ga Ga Mg Mg Ga Mg Ga, R3, ×6, 8.79, +11.8
Mg Mg Mg Mg Ga Ga Mg Mg Mg Ga Mg Ga Ga Ga Mg, ×18, 8.86, +39.0
Mg Mg Mg Ga Ga Mg Mg Mg Mg Ga Mg Ga Mg Ga Ga, ×18, 8.74, +3.0
Mg Mg Mg Ga Ga Mg Mg Mg Ga Ga Mg Mg Mg Ga Ga, P3, ×2, 8.77, +4.3
Mg Mg Mg Ga Ga Ga Mg Mg Mg Ga Ga Mg Mg Ga Mg, ×18, 8.87, +41.0
Mg Mg Mg Ga Ga Mg Mg Mg Ga Mg Mg Ga Ga Ga Mg, ×18, 8.83, +28.1
Mg Ga Mg Mg Mg Mg Ga Ga Ga Ga Mg Mg Mg Mg Ga, ×18, 8.80, +23.9
Mg Mg Mg Ga Ga Mg Mg Mg Mg Ga Mg Ga Ga Mg Ga, ×18, 8.78, +12.9
Mg Mg Ga Ga Ga Mg Mg Mg Ga Ga Mg Ga Mg Mg Mg, ×18, 8.79, +22.8
Mg Mg Mg Mg Ga Ga Ga Mg Mg Ga Mg Ga Mg Ga Mg, ×18, 8.79, +22.3
Mg Mg Ga Ga Ga Mg Mg Mg Mg Ga Mg Mg Ga Ga Mg, ×18, 8.87, +38.6
Mg Mg Ga Mg Ga Mg Mg Mg Ga Ga Ga Mg Mg Ga Mg, ×18, 8.87, +40.0
Ga Mg Mg Ga Ga Mg Ga Mg Mg Mg Mg Ga Mg Ga Mg, ×18, 8.81, +26.4
Mg Ga Mg Mg Ga Mg Ga Ga Ga Mg Mg Mg Mg Mg Ga, ×18, 8.80, +23.8
Mg Mg Mg Ga Mg Mg Mg Mg Ga Ga Mg Ga Ga Ga Mg, ×18, 8.83, +28.2
Mg Mg Mg Mg Ga Mg Mg Mg Ga Ga Ga Ga Ga Mg Mg, ×18, 8.86, +38.7
Mg Mg Mg Mg Ga Ga Mg Mg Mg Ga Mg Ga Ga Mg Ga, ×18, 8.84, +25.3
Mg Mg Mg Mg Ga Mg Mg Mg Mg Mg Ga Ga Ga Ga Ga, P-1, ×9, 8.88, +39.6
Mg Ga Mg Mg Mg Mg Ga Ga Ga Mg Mg Ga Mg Mg Ga, ×18, 8.83, +30.6
Mg Mg Mg Ga Ga Mg Mg Mg Ga Ga Mg Mg Ga Ga Mg, ×18, 8.83, +23.8
Mg Mg Ga Ga Ga Mg Mg Mg Mg Ga Mg Mg Mg Ga Ga, R3, ×6, 8.80, +12.6
Mg Mg Mg Ga Ga Mg Ga Mg Mg Ga Mg Ga Mg Ga Mg, ×18, 8.74, +8.0
Mg Ga Mg Mg Ga Mg Ga Ga Ga Mg Mg Mg Mg Ga Mg, ×18, 8.82, +27.3
Mg Mg Ga Ga Ga Mg Mg Mg Mg Ga Mg Mg Ga Mg Ga, R3, ×6, 8.84, +24.9
Ga Mg Mg Ga Ga Mg Mg Mg Mg Ga Mg Mg Ga Ga Mg, ×18, 8.87, +40.9
Mg Mg Ga Ga Ga Mg Ga Mg Mg Mg Mg Ga Mg Ga Mg, ×18, 8.81, +27.2
Mg Mg Mg Ga Ga Mg Mg Mg Mg Ga Mg Ga Ga Ga Mg, ×18, 8.79, +22.7
Mg Ga Mg Mg Mg Mg Ga Ga Ga Ga Mg Mg Mg Ga Mg, ×18, 8.81, +27.5
Mg Mg Mg Ga Ga Ga Mg Mg Mg Ga Ga Mg Mg Mg Ga, ×18, 8.84, +25.7
Ga Mg Mg Ga Ga Mg Mg Mg Ga Ga Mg Ga Mg Mg Mg, ×18, 8.79, +22.9
Mg Mg Mg Ga Mg Ga Ga Mg Mg Ga Mg Ga Mg Ga Mg, ×18, 8.82, +27.0
Mg Mg Mg Ga Ga Mg Mg Mg Ga Ga Ga Mg Ga Mg Mg, ×18, 8.87, +40.0
Mg Ga Mg Ga Mg Mg Ga Ga Ga Mg Mg Mg Mg Mg Ga, ×18, 8.81, +27.2
Ga Mg Mg Ga Ga Mg Mg Mg Mg Ga Ga Mg Mg Ga Mg, ×18, 8.87, +40.9
Mg Mg Mg Mg Ga Mg Mg Mg Ga Ga Mg Ga Ga Ga Mg, ×18, 8.79, +22.3
Mg Mg Mg Ga Ga Mg Mg Mg Mg Ga Ga Ga Mg Ga Mg, ×18, 8.80, +23.8
Mg Mg Mg Mg Ga Mg Ga Mg Ga Ga Mg Ga Mg Ga Mg, P-1, ×9, 8.74, +8.0
Mg Mg Ga Ga Ga Ga Mg Mg Mg Ga Mg Ga Mg Mg Mg, ×18, 8.86, +39.0
Mg Mg Mg Ga Ga Mg Mg Mg Ga Ga Ga Mg Mg Ga Mg, ×18, 8.83, +26.3
Mg Mg Mg Ga Ga Mg Mg Mg Mg Ga Ga Ga Ga Mg Mg, ×18, 8.86, +39.3
Mg Ga Mg Ga Mg Mg Ga Mg Ga Mg Mg Ga Mg Ga Mg, P-3, ×1, 8.80, +4.4
Ga Mg Mg Mg Ga Ga Mg Mg Mg Ga Ga Mg Mg Mg Ga, P3, ×2, 8.89, +40.7
Mg Mg Mg Mg Ga Ga Mg Mg Mg Ga Ga Ga Mg Mg Ga, R3, ×6, 8.84, +24.2
Mg Mg Ga Ga Ga Mg Mg Mg Ga Ga Mg Mg Ga Mg Mg, ×18, 8.86, +38.3
Ga Mg Ga Ga Ga Mg Mg Mg Mg Ga Mg Mg Mg Ga Mg, ×18, 8.87, +40.4
Mg Mg Ga Ga Ga Mg Mg Mg Mg Ga Mg Ga Mg Ga Mg, ×18, 8.79, +22.4
Mg Ga Mg Ga Mg Ga Mg Mg Ga Mg Mg Ga Mg Ga Mg, R3, ×6, 8.86, +26.9
Mg Ga Mg Ga Ga Ga Mg Mg Mg Ga Mg Mg Ga Mg Mg, P-1, ×9, 8.85, +39.3
Mg Mg Mg Mg Ga Ga Mg Mg Ga Ga Mg Ga Mg Ga Mg, ×18, 8.79, +22.5
Mg Mg Mg Mg Ga Mg Mg Mg Mg Ga Ga Ga Ga Mg Ga, ×18, 8.85, +26.4
Mg Mg Mg Mg Ga Ga Mg Mg Ga Ga Mg Ga Ga Mg Mg, P-1, ×9, 8.86, +38.0
Mg Mg Mg Ga Ga Ga Mg Mg Mg Ga Ga Ga Mg Mg Mg, ×18, 8.85, +38.1
Ga Mg Mg Mg Ga Ga Mg Mg Mg Ga Mg Ga Mg Ga Mg, ×18, 8.85, +37.7
Mg Ga Mg Mg Ga Ga Mg Mg Mg Ga Ga Ga Mg Mg Mg, ×18, 8.86, +37.7
Mg Mg Mg Ga Ga Mg Mg Mg Mg Ga Mg Mg Ga Ga Ga, R3, ×6, 8.80, +13.2
Mg Mg Ga Ga Ga Mg Mg Mg Mg Ga Mg Ga Ga Mg Mg, ×18, 8.85, +38.7
Mg Mg Ga Mg Ga Mg Mg Mg Ga Ga Mg Ga Ga Mg Mg, ×18, 8.85, +37.7
Mg Mg Ga Ga Ga Mg Mg Mg Mg Ga Ga Ga Mg Mg Mg, ×18, 8.87, +39.7
Mg Mg Mg Ga Ga Mg Mg Mg Mg Ga Ga Mg Mg Ga Ga, ×18, 8.80, +14.3
Mg Ga Mg Ga Mg Mg Ga Ga Ga Mg Mg Ga Mg Mg Mg, R3, ×6, 8.86, +27.6
Mg Mg Mg Mg Ga Ga Mg Mg Ga Ga Ga Ga Mg Mg Mg, ×18, 8.86, +37.8
Mg Mg Mg Ga Ga Ga Mg Mg Mg Ga Mg Ga Ga Mg Mg, ×18, 8.85, +38.8
Mg Mg Mg Ga Ga Ga Mg Mg Ga Ga Mg Mg Ga Mg Mg, ×18, 8.87, +40.2
Mg Mg Mg Ga Ga Mg Mg Mg Mg Ga Ga Mg Ga Mg Ga, ×18, 8.84, +26.0
Ga Mg Mg Ga Ga Ga Mg Mg Mg Ga Mg Mg Mg Ga Mg, ×18, 8.87, +40.9
Mg Mg Mg Ga Ga Ga Mg Mg Mg Ga Mg Ga Mg Ga Mg, ×18, 8.79, +22.5
Mg Mg Ga Mg Ga Mg Mg Mg Ga Ga Mg Ga Mg Ga Mg, ×18, 8.79, +21.7
Mg Mg Mg Mg Ga Ga Ga Mg Mg Ga Ga Mg Mg Ga Mg, ×18, 8.85, +38.7
Mg Mg Mg Ga Ga Mg Mg Mg Mg Mg Ga Ga Ga Mg Ga, ×18, 8.86, +39.7
Ga Mg Mg Ga Ga Mg Mg Mg Mg Ga Ga Ga Mg Mg Mg, ×18, 8.85, +38.6
Mg Mg Mg Ga Ga Mg Ga Mg Mg Ga Ga Mg Mg Ga Mg, ×18, 8.79, +23.0
Mg Mg Mg Ga Mg Mg Mg Mg Mg Ga Ga Ga Ga Mg Ga, ×18, 8.86, +39.5
Mg Mg Ga Ga Ga Ga Mg Mg Mg Ga Mg Mg Mg Ga Mg, ×18, 8.88, +40.3
Mg Mg Mg Ga Ga Ga Mg Mg Mg Ga Mg Ga Mg Mg Ga, ×18, 8.77, +12.3
Mg Mg Mg Ga Ga Ga Mg Mg Ga Mg Mg Ga Mg Ga Mg, ×18, 8.83, +29.5
Mg Ga Mg Ga Mg Mg Ga Ga Mg Mg Mg Mg Mg Ga Ga, ×18, 8.81, +26.3
Mg Mg Mg Ga Ga Mg Mg Mg Mg Ga Ga Mg Ga Ga Mg, ×18, 8.87, +40.9
Ga Mg Mg Ga Ga Mg Mg Mg Mg Ga Mg Ga Mg Ga Mg, ×18, 8.79, +22.9
Mg Mg Ga Ga Mg Mg Mg Mg Ga Ga Mg Ga Mg Ga Mg, ×18, 8.83, +28.3
Mg Mg Mg Ga Ga Mg Mg Mg Mg Mg Mg Ga Ga Ga Ga, ×18, 8.79, +22.7
Mg Mg Mg Ga Ga Mg Mg Mg Ga Ga Mg Ga Ga Mg Mg, ×18, 8.79, +21.5
Mg Ga Mg Mg Mg Mg Ga Ga Ga Mg Mg Mg Mg Ga Ga, ×18, 8.81, +27.4
Mg Ga Mg Ga Mg Ga Mg Mg Mg Ga Mg Ga Mg Ga Mg, ×18, 8.81, +26.5
Ga Mg Mg Ga Ga Mg Ga Mg Mg Ga Mg Ga Mg Mg Mg, ×18, 8.79, +21.6
Mg Mg Ga Mg Ga Ga Mg Mg Mg Ga Mg Ga Mg Ga Mg, ×18, 8.85, +38.2
Mg Ga Mg Mg Mg Mg Ga Ga Mg Mg Mg Ga Mg Ga Ga, ×18, 8.83, +29.8
Ga Mg Mg Ga Ga Mg Mg Mg Mg Ga Mg Ga Ga Mg Mg, ×18, 8.85, +39.0
Ga Mg Mg Mg Ga Ga Mg Mg Mg Ga Mg Ga Mg Mg Ga, R3, ×6, 8.83, +23.7
Mg Mg Mg Ga Ga Mg Mg Mg Ga Ga Mg Ga Mg Ga Mg, ×18, 8.76, +9.3

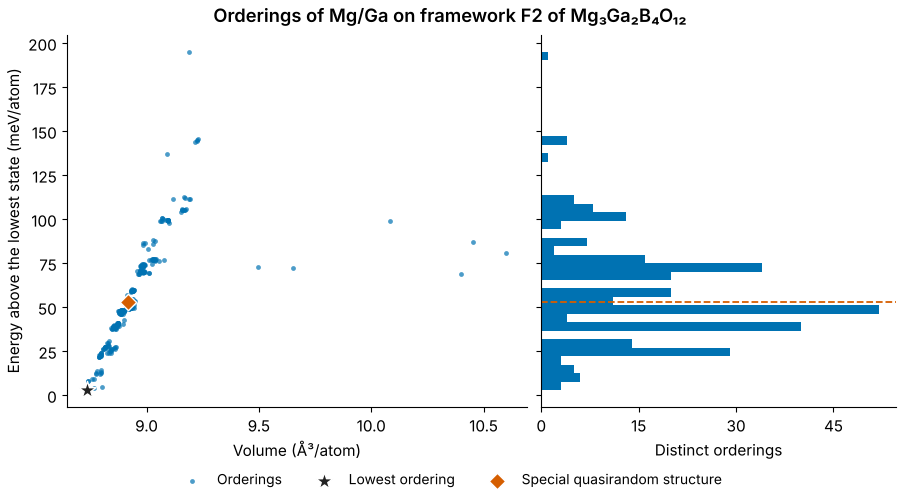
The 301 distinct orderings of Mg/Ga in the 63-atom cell of framework F2 lie from +3.0 to +195.2 meV/atom once relaxed. The special quasirandom structure lies at +52.8. The mean over all arrangements is +56.2.
